# The search for the structures of MnV3Pd2F21

The nominal charges in MnV3Pd2F21 are Mn +2, V +5, Pd +2 and F -1. A search relaxed 30444 starts, in cells of up to 54 atoms, and found 3390 distinct states, numbered from the lowest. These energies come from a learned interatomic potential, not from DFT, and are for static structures at zero pressure. They are in meV per atom above the lowest state. A structure is given by its space group, its conventional cell in Å and degrees, and one atom of each site, with its Wyckoff position and fractional coordinates. Wave vectors and meshes refer to the primitive cell that was calculated, which isn't always the one printed. An atom's neighbours are those within 1.2 times the distance of its nearest, with each distance scaled by the two atoms' covalent radii, and any within the sum of those radii.

## The course of the search

Of the states, 60 lie within 5 meV/atom of the lowest, 227 within 10, 1010 within 25, 1900 within 50 and 3147 within 100. After the first search, 3 more lineages each began from starts of their own, and then all were merged. Before the merger the first search ended at +12.8 meV/atom, and the others at 0.0, +14.2 and +7.8. No start reached the lowest state directly: it came from changing or reordering another, so a lower state may well exist. Within 50 meV/atom of it, starts reached 1889 states, 1126 of them only once and 259 twice. By the Chao1 estimate about 2436 more in that range were missed.

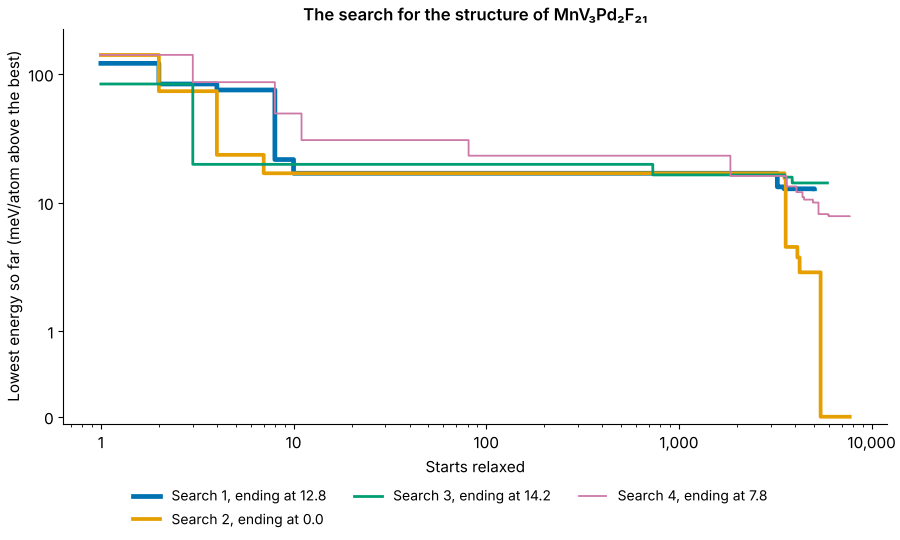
The lowest energy against the number of starts in 4 independent searches, which ended at 12.8, 0.0, 14.2 and 7.8 meV/atom above the lowest state. They were then merged, and 3,960 more starts, not shown, found nothing lower. The energy axis is linear up to 1 meV/atom and logarithmic above.

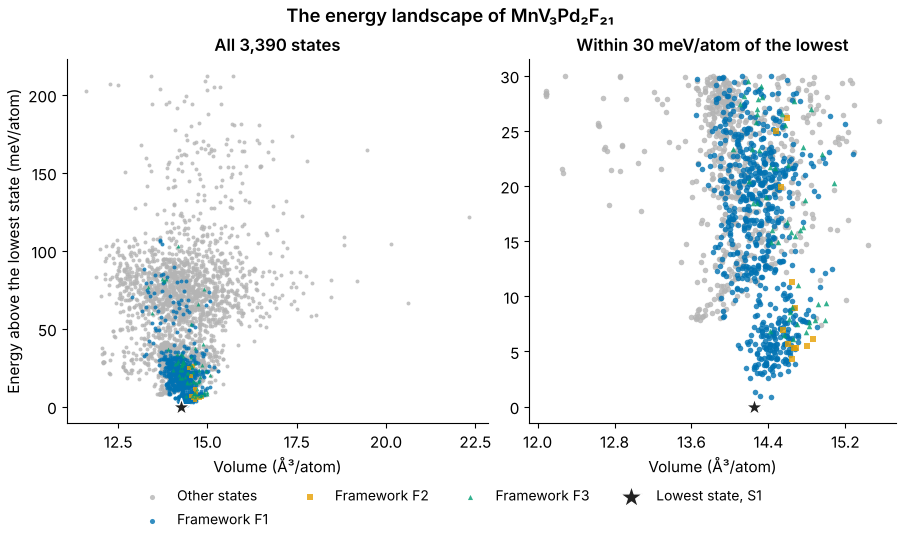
The energy and volume of the 3,390 states that the search relaxed fully, of which 1,323 lie within 30 meV/atom of the lowest. The lowest, S1, has space group P1 and 14.26 Å³/atom. Only the lower starts were followed to the end, so high states are under-counted. A framework's colour marks any state that loosely matches its geometry, in a cell of any size.

## The low-lying structures

S1, with 54 atoms in the cell that was calculated:
P1; a 7.115, b 7.187, c 15.204, α 96.4, β 90.5, γ 94.7
Mn 0.001 0.999 0.500
Mn 0.000 0.000 0.000
V 0.887 0.744 0.770
V 0.115 0.255 0.230
V 0.261 0.120 0.720
V 0.740 0.879 0.280
V 0.500 0.500 0.000
V 0.501 0.499 0.500
Pd 0.001 0.499 0.500
Pd 0.000 0.500 0.000
Pd 0.501 0.999 0.500
Pd 0.500 0.000 0.000
F 0.623 0.672 0.296
F 0.425 0.716 0.455
F 0.100 0.219 0.789
F 0.092 0.126 0.628
F 0.902 0.780 0.211
F 0.909 0.872 0.372
F 0.379 0.327 0.703
F 0.576 0.283 0.545
F 0.235 0.928 0.962
F 0.231 0.058 0.457
F 0.077 0.771 0.530
F 0.935 0.761 0.030
F 0.066 0.239 0.970
F 0.924 0.228 0.470
F 0.770 0.941 0.543
F 0.765 0.072 0.037
F 0.739 0.424 0.958
F 0.752 0.558 0.460
F 0.261 0.576 0.042
F 0.249 0.440 0.540
F 0.446 0.370 0.398
F 0.601 0.574 0.103
F 0.399 0.425 0.897
F 0.556 0.629 0.602
F 0.962 0.369 0.167
F 0.784 0.913 0.720
F 0.218 0.086 0.279
F 0.040 0.630 0.833
F 0.610 0.012 0.364
F 0.439 0.257 0.037
F 0.392 0.987 0.636
F 0.561 0.743 0.963
F 0.126 0.881 0.736
F 0.590 0.931 0.199
F 0.412 0.068 0.801
F 0.876 0.118 0.264
F 0.109 0.080 0.127
F 0.085 0.405 0.323
F 0.892 0.919 0.872
F 0.917 0.594 0.676
F 0.317 0.371 0.200
F 0.685 0.628 0.799
Mn has 6 F at 1.81–2.13 Å; V has 6 F at 1.69–2.00 Å; Pd has 4 or 6 F at 1.95–2.23 Å.
Volume 14.26 Å³/atom. Energy 0.0 meV/atom.
By those neighbours, no two Mn share an anion; the V polyhedra share corners with one another and form isolated groups; no two Pd share an anion. All the bonds between cations and anions together form a three-dimensional network.

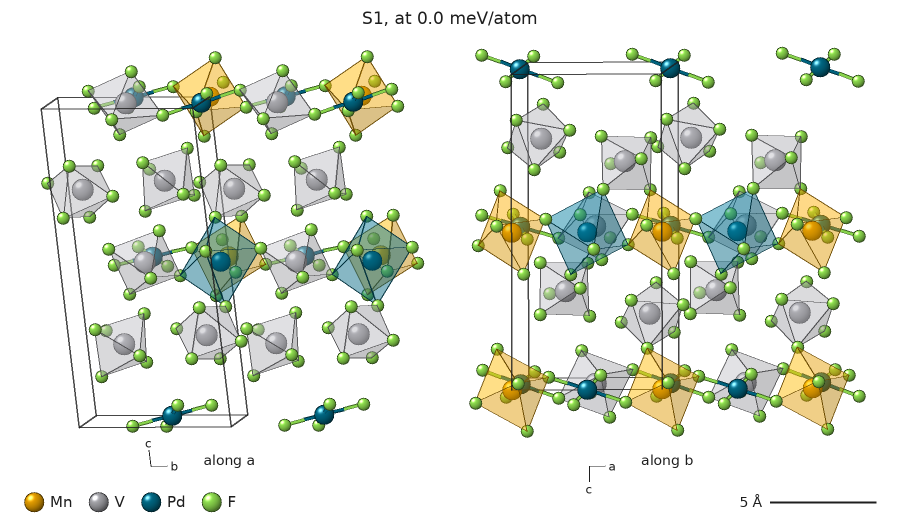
S1, at 0.0 meV/atom, seen along a (left) and along b (right), with its conventional cell outlined. Polyhedra are drawn round Mn, V and Pd where four to nine neighbours enclose it.

S2, with 54 atoms in the cell that was calculated:
P-1; a 7.173, b 7.223, c 15.148, α 90.0, β 87.1, γ 83.9
Mn 1d 0.500 0.000 0.000
Mn 1c 0.000 0.500 0.000
V 2i 0.034 0.745 0.780
V 2i 0.603 0.085 0.756
V 1e 0.500 0.500 0.000
V 1h 0.500 0.500 0.500
Pd 1b 0.000 0.000 0.500
Pd 1a 0.000 0.000 0.000
Pd 1f 0.500 0.000 0.500
Pd 1g 0.000 0.500 0.500
F 2i 0.546 0.723 0.262
F 2i 0.266 0.905 0.342
F 2i 0.481 0.043 0.864
F 2i 0.475 0.920 0.714
F 2i 0.259 0.448 0.963
F 2i 0.070 0.244 0.458
F 2i 0.433 0.262 0.538
F 2i 0.261 0.095 0.023
F 2i 0.419 0.760 0.988
F 2i 0.747 0.060 0.456
F 2i 0.573 0.412 0.396
F 2i 0.418 0.505 0.109
F 2i 0.927 0.080 0.136
F 2i 0.950 0.280 0.956
F 2i 0.030 0.422 0.289
F 2i 0.079 0.904 0.701
F 2i 0.748 0.437 0.540
F 2i 0.047 0.386 0.123
F 2i 0.778 0.853 0.784
F 2i 0.234 0.813 0.186
F 2i 0.743 0.354 0.213
Mn has 6 F at 1.79–2.09 Å; V has 6 F at 1.69–2.04 Å; Pd has 4 or 6 F at 1.95–2.16 Å.
Volume 14.43 Å³/atom. Energy +0.9 meV/atom.
By those neighbours, no two Mn share an anion; the V polyhedra share corners with one another and form isolated groups; the Pd polyhedra share corners with one another and form isolated groups and sheets. All the bonds between cations and anions together form sheets.

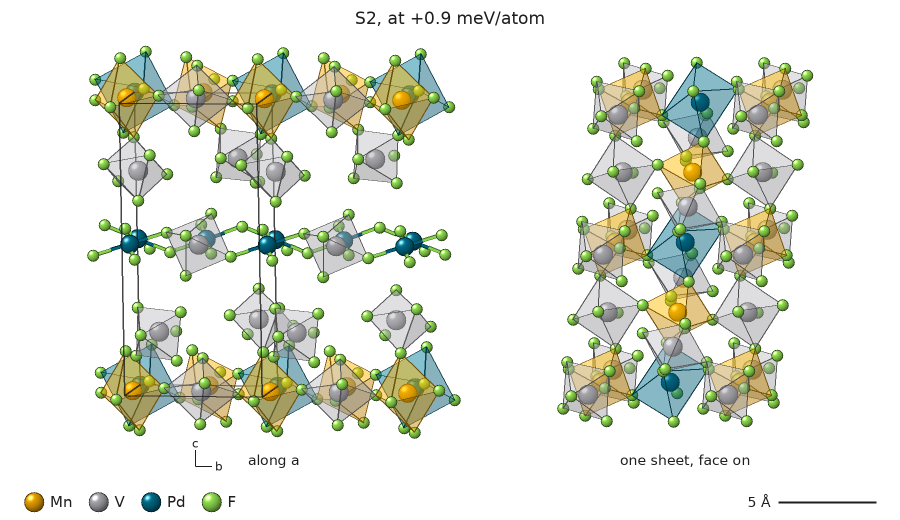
S2, at +0.9 meV/atom, seen along a (left) and as one sheet, face on (right), with its conventional cell outlined. Polyhedra are drawn round Mn, V and Pd where four to nine neighbours enclose it.

S3, with 54 atoms in the cell that was calculated:
P1; a 7.095, b 7.160, c 15.380, α 97.0, β 92.4, γ 93.9
Mn 0.494 0.497 0.499
Mn 0.496 0.496 0.999
V 0.393 0.223 0.773
V 0.597 0.769 0.226
V 0.765 0.599 0.729
V 0.225 0.394 0.269
V 0.996 0.996 0.999
V 0.994 0.997 0.499
Pd 0.494 0.997 0.499
Pd 0.496 0.996 0.999
Pd 0.994 0.497 0.499
Pd 0.996 0.496 0.999
F 0.110 0.188 0.288
F 0.057 0.238 0.463
F 0.582 0.700 0.782
F 0.609 0.590 0.626
F 0.408 0.292 0.216
F 0.380 0.404 0.373
F 0.880 0.805 0.710
F 0.931 0.756 0.535
F 0.728 0.417 0.965
F 0.726 0.420 0.462
F 0.432 0.261 0.532
F 0.431 0.260 0.031
F 0.561 0.732 0.967
F 0.556 0.734 0.466
F 0.263 0.575 0.536
F 0.264 0.574 0.034
F 0.232 0.918 0.957
F 0.232 0.919 0.459
F 0.760 0.074 0.042
F 0.757 0.076 0.539
F 0.893 0.920 0.396
F 0.106 0.065 0.101
F 0.886 0.926 0.897
F 0.096 0.074 0.602
F 0.448 0.876 0.156
F 0.289 0.381 0.714
F 0.700 0.611 0.285
F 0.542 0.116 0.842
F 0.089 0.543 0.335
F 0.932 0.754 0.035
F 0.900 0.450 0.662
F 0.059 0.237 0.964
F 0.628 0.361 0.747
F 0.090 0.419 0.177
F 0.900 0.572 0.821
F 0.361 0.631 0.250
F 0.608 0.586 0.127
F 0.551 0.929 0.313
F 0.383 0.405 0.871
F 0.438 0.063 0.684
F 0.801 0.884 0.202
F 0.189 0.107 0.797
Mn has 6 F at 1.85–2.10 Å; V has 6 F at 1.69–1.96 Å; Pd has 4 F at 1.95–1.99 Å.
Volume 14.31 Å³/atom. Energy +1.0 meV/atom.
By those neighbours, no two Mn share an anion; the V polyhedra share corners with one another and form isolated groups; no two Pd share an anion. All the bonds between cations and anions together form a three-dimensional network.

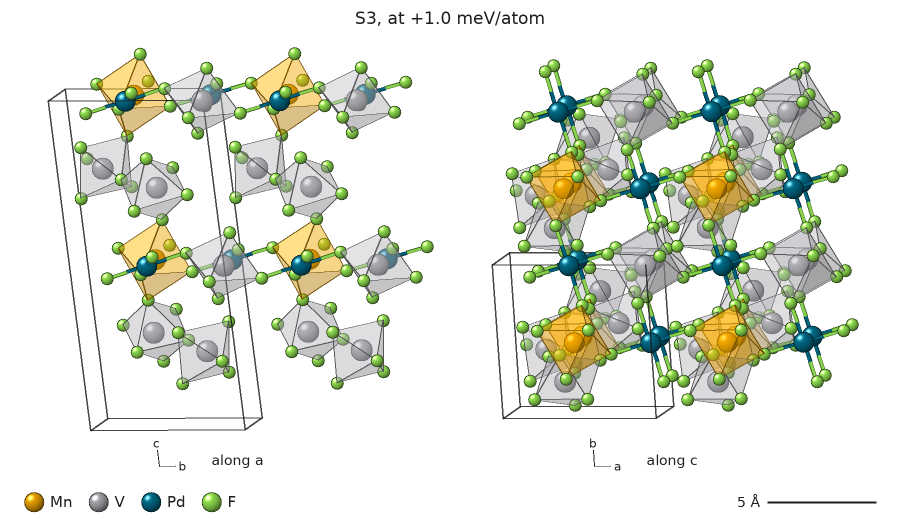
S3, at +1.0 meV/atom, seen along a (left) and along c (right), with its conventional cell outlined. Polyhedra are drawn round Mn and V.

S4, with 54 atoms in the cell that was calculated:
P-1; a 7.109, b 7.220, c 15.248, α 80.9, β 88.8, γ 85.5
Mn 1h 0.500 0.500 0.500
Mn 1e 0.500 0.500 0.000
V 2i 0.593 0.223 0.230
V 2i 0.222 0.597 0.277
V 1a 0.000 0.000 0.000
V 1b 0.000 0.000 0.500
Pd 1f 0.500 0.000 0.500
Pd 1d 0.500 0.000 0.000
Pd 1g 0.000 0.500 0.500
Pd 1c 0.000 0.500 0.000
F 2i 0.895 0.195 0.711
F 2i 0.921 0.229 0.537
F 2i 0.393 0.696 0.210
F 2i 0.379 0.596 0.372
F 2i 0.263 0.425 0.037
F 2i 0.279 0.417 0.546
F 2i 0.565 0.264 0.467
F 2i 0.568 0.263 0.972
F 2i 0.758 0.921 0.043
F 2i 0.759 0.911 0.537
F 2i 0.087 0.916 0.606
F 2i 0.904 0.083 0.897
F 2i 0.558 0.876 0.836
F 2i 0.694 0.379 0.285
F 2i 0.922 0.536 0.638
F 2i 0.062 0.761 0.964
F 2i 0.354 0.357 0.265
F 2i 0.922 0.451 0.804
F 2i 0.401 0.588 0.870
F 2i 0.447 0.943 0.680
F 2i 0.203 0.889 0.801
Mn has 6 F at 1.82–2.14 Å; V has 6 F at 1.69–2.00 Å; Pd has 4 or 6 F at 1.96–2.21 Å.
Volume 14.27 Å³/atom. Energy +1.3 meV/atom.
By those neighbours, no two Mn share an anion; the V polyhedra share corners with one another and form isolated groups; no two Pd share an anion. All the bonds between cations and anions together form a three-dimensional network.

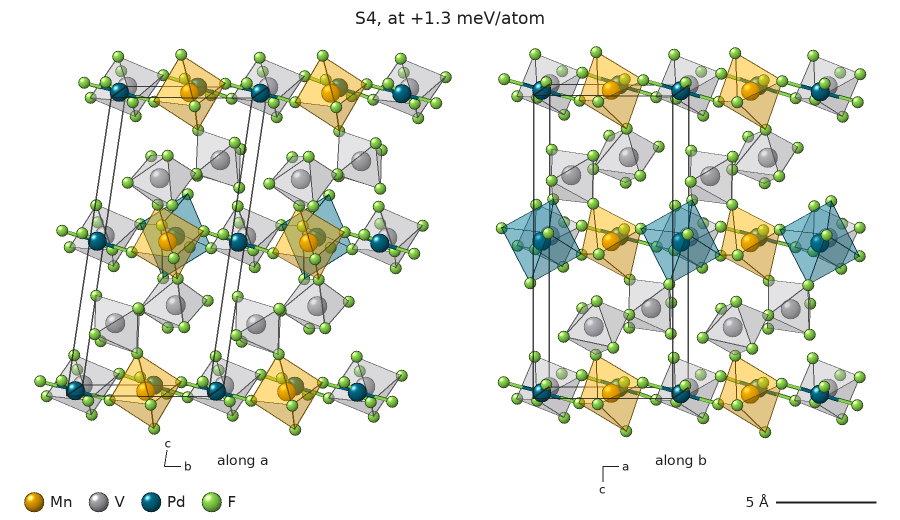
S4, at +1.3 meV/atom, seen along a (left) and along b (right), with its conventional cell outlined. Polyhedra are drawn round Mn, V and Pd where four to nine neighbours enclose it.

S5, with 54 atoms in the cell that was calculated:
P-1; a 7.193, b 7.196, c 14.907, α 92.3, β 92.1, γ 95.1
Mn 1c 0.000 0.500 0.000
Mn 1g 0.000 0.500 0.500
V 2i 0.901 0.225 0.277
V 2i 0.274 0.600 0.223
V 1f 0.500 0.000 0.500
V 1d 0.500 0.000 0.000
Pd 1a 0.000 0.000 0.000
Pd 1b 0.000 0.000 0.500
Pd 1e 0.500 0.500 0.000
Pd 1h 0.500 0.500 0.500
F 2i 0.613 0.193 0.800
F 2i 0.424 0.223 0.955
F 2i 0.116 0.695 0.289
F 2i 0.097 0.604 0.130
F 2i 0.234 0.427 0.468
F 2i 0.230 0.563 0.959
F 2i 0.073 0.266 0.032
F 2i 0.937 0.271 0.540
F 2i 0.723 0.923 0.455
F 2i 0.750 0.061 0.961
F 2i 0.439 0.886 0.897
F 2i 0.614 0.062 0.603
F 2i 0.969 0.895 0.639
F 2i 0.806 0.382 0.211
F 2i 0.604 0.530 0.861
F 2i 0.439 0.751 0.539
F 2i 0.143 0.358 0.250
F 2i 0.570 0.451 0.694
F 2i 0.104 0.597 0.630
F 2i 0.046 0.931 0.806
F 2i 0.306 0.889 0.700
Mn has 6 F at 1.81–2.12 Å; V has 6 F at 1.69–1.97 Å; Pd has 4 or 6 F at 1.96–2.25 Å.
Volume 14.21 Å³/atom. Energy +2.6 meV/atom.
By those neighbours, no two Mn share an anion; the V polyhedra share corners with one another and form isolated groups; no two Pd share an anion. All the bonds between cations and anions together form a three-dimensional network.

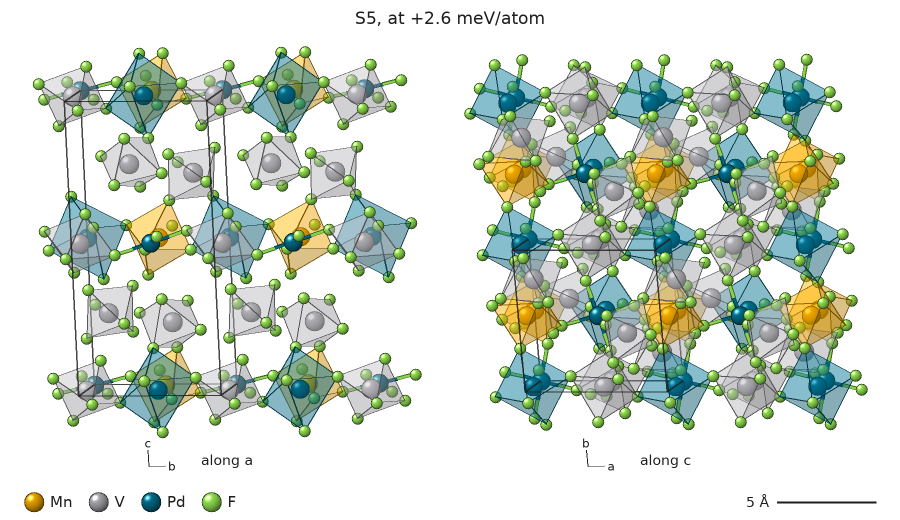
S5, at +2.6 meV/atom, seen along a (left) and along c (right), with its conventional cell outlined. Polyhedra are drawn round Mn, V and Pd where four to nine neighbours enclose it.

S6, with 54 atoms in the cell that was calculated:
P-1; a 7.140, b 7.145, c 15.406, α 95.2, β 95.2, γ 93.7
Mn 1h 0.500 0.500 0.500
Mn 1e 0.500 0.500 0.000
V 2i 0.419 0.210 0.771
V 2i 0.791 0.582 0.729
V 1a 0.000 0.000 0.000
V 1b 0.000 0.000 0.500
Pd 1f 0.500 0.000 0.500
Pd 1d 0.500 0.000 0.000
Pd 1g 0.000 0.500 0.500
Pd 1c 0.000 0.500 0.000
F 2i 0.096 0.212 0.290
F 2i 0.059 0.243 0.463
F 2i 0.622 0.683 0.787
F 2i 0.619 0.586 0.629
F 2i 0.739 0.560 0.967
F 2i 0.728 0.425 0.466
F 2i 0.440 0.261 0.533
F 2i 0.575 0.272 0.034
F 2i 0.243 0.059 0.963
F 2i 0.234 0.924 0.462
F 2i 0.893 0.926 0.396
F 2i 0.074 0.107 0.104
F 2i 0.433 0.908 0.159
F 2i 0.318 0.378 0.713
F 2i 0.091 0.566 0.341
F 2i 0.076 0.766 0.037
F 2i 0.655 0.346 0.750
F 2i 0.057 0.455 0.183
F 2i 0.586 0.620 0.129
F 2i 0.543 0.942 0.317
F 2i 0.787 0.904 0.210
Mn has 6 F at 1.85–2.10 Å; V has 6 F at 1.69–1.96 Å; Pd has 4 F at 1.95–1.99 Å.
Volume 14.39 Å³/atom. Energy +2.6 meV/atom.
By those neighbours, no two Mn share an anion; the V polyhedra share corners with one another and form isolated groups; no two Pd share an anion. All the bonds between cations and anions together form a three-dimensional network.

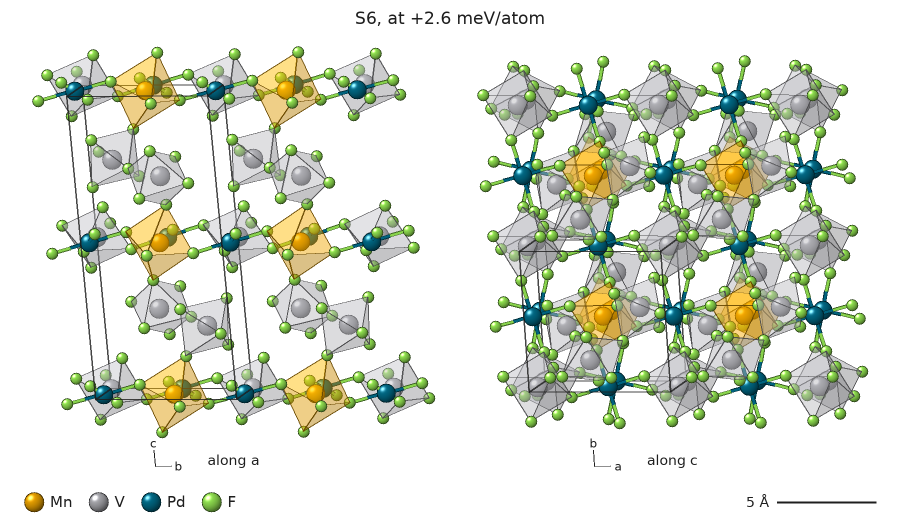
S6, at +2.6 meV/atom, seen along a (left) and along c (right), with its conventional cell outlined. Polyhedra are drawn round Mn and V.

S7, with 54 atoms in the cell that was calculated:
P-1; a 7.102, b 7.119, c 15.961, α 82.5, β 77.2, γ 88.6
Mn 1f 0.500 0.000 0.500
Mn 1c 0.000 0.500 0.000
V 2i 0.446 0.090 0.735
V 2i 0.069 0.720 0.768
V 1e 0.500 0.500 0.000
V 1g 0.000 0.500 0.500
Pd 1a 0.000 0.000 0.000
Pd 1h 0.500 0.500 0.500
Pd 1b 0.000 0.000 0.500
Pd 1d 0.500 0.000 0.000
F 2i 0.147 0.394 0.209
F 2i 0.954 0.167 0.331
F 2i 0.120 0.616 0.875
F 2i 0.206 0.537 0.726
F 2i 0.771 0.073 0.954
F 2i 0.242 0.057 0.532
F 2i 0.551 0.254 0.455
F 2i 0.346 0.094 0.844
F 2i 0.229 0.549 0.033
F 2i 0.775 0.562 0.455
F 2i 0.122 0.440 0.401
F 2i 0.525 0.560 0.098
F 2i 0.760 0.831 0.298
F 2i 0.643 0.958 0.754
F 2i 0.098 0.754 0.466
F 2i 0.546 0.758 0.950
F 2i 0.326 0.840 0.747
F 2i 0.007 0.085 0.180
F 2i 0.094 0.267 0.973
F 2i 0.457 0.946 0.382
F 2i 0.443 0.695 0.282
Mn has 6 F at 1.84–2.06 Å; V has 6 F at 1.69–1.98 Å; Pd has 4 F at 1.96–1.99 Å.
Volume 14.45 Å³/atom. Energy +2.9 meV/atom.
By those neighbours, no two Mn share an anion; the V polyhedra share corners with one another and form isolated groups; the Pd polyhedra share corners with one another and form isolated groups and chains. All the bonds between cations and anions together form a three-dimensional network.

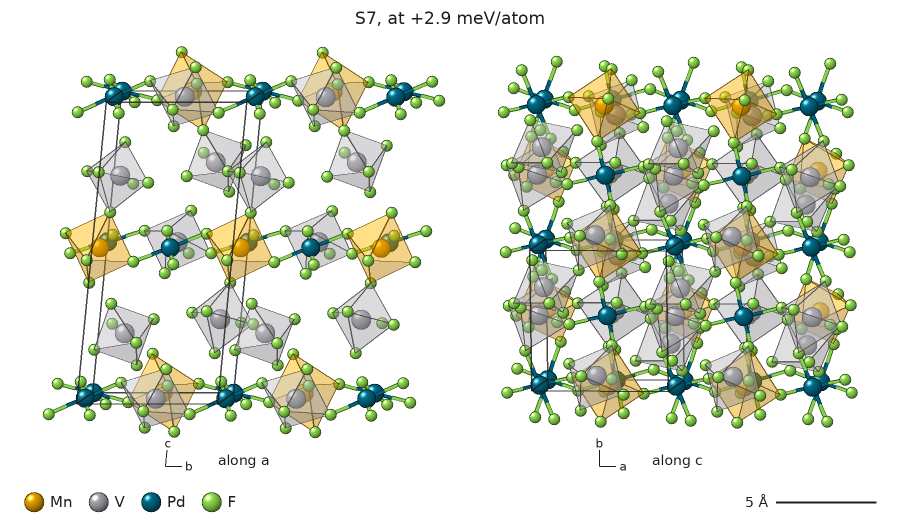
S7, at +2.9 meV/atom, seen along a (left) and along c (right), with its conventional cell outlined. Polyhedra are drawn round Mn and V.

S8, with 54 atoms in the cell that was calculated:
P-1; a 7.158, b 7.225, c 15.280, α 84.8, β 88.1, γ 85.2
Mn 1c 0.000 0.500 0.000
Mn 1d 0.500 0.000 0.000
V 2i 0.260 0.992 0.219
V 2i 0.922 0.411 0.246
V 1e 0.500 0.500 0.000
V 1h 0.500 0.500 0.500
Pd 1b 0.000 0.000 0.500
Pd 1a 0.000 0.000 0.000
Pd 1g 0.000 0.500 0.500
Pd 1f 0.500 0.000 0.500
F 2i 0.267 0.444 0.732
F 2i 0.072 0.718 0.654
F 2i 0.953 0.533 0.134
F 2i 0.095 0.541 0.277
F 2i 0.727 0.929 0.046
F 2i 0.753 0.926 0.543
F 2i 0.742 0.572 0.460
F 2i 0.074 0.729 0.972
F 2i 0.253 0.420 0.025
F 2i 0.935 0.248 0.541
F 2i 0.584 0.429 0.603
F 2i 0.449 0.551 0.891
F 2i 0.905 0.053 0.865
F 2i 0.404 0.073 0.122
F 2i 0.580 0.936 0.714
F 2i 0.094 0.941 0.297
F 2i 0.567 0.256 0.463
F 2i 0.575 0.248 0.975
F 2i 0.150 0.242 0.209
F 2i 0.190 0.757 0.800
F 2i 0.634 0.227 0.783
Mn has 6 F at 1.79–2.10 Å; V has 6 F at 1.69–2.05 Å; Pd has 4 or 6 F at 1.96–2.18 Å.
Volume 14.52 Å³/atom. Energy +2.9 meV/atom.
By those neighbours, no two Mn share an anion; the V polyhedra share corners with one another and form isolated groups; the Pd polyhedra share corners with one another and form isolated groups and sheets. All the bonds between cations and anions together form sheets.

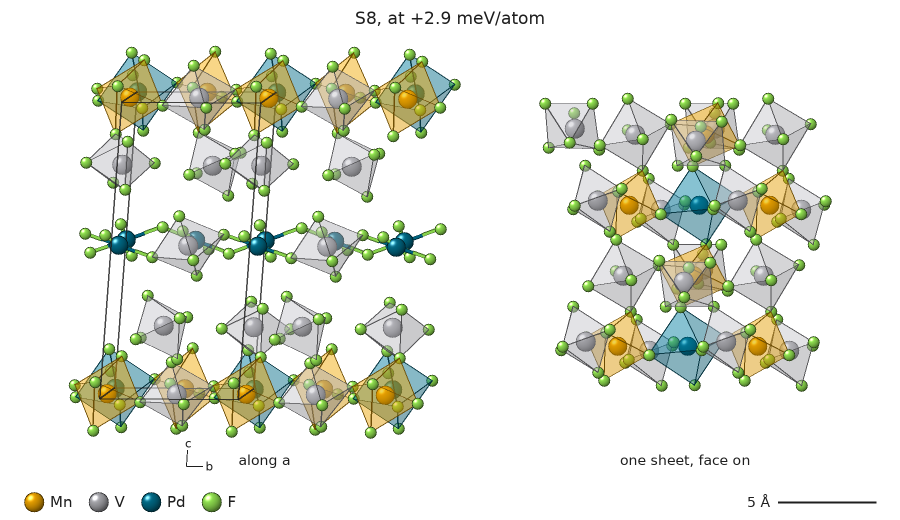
S8, at +2.9 meV/atom, seen along a (left) and as one sheet, face on (right), with its conventional cell outlined. Polyhedra are drawn round Mn, V and Pd where four to nine neighbours enclose it.

S9, with 54 atoms in the cell that was calculated:
P-1; a 7.129, b 7.201, c 15.240, α 96.9, β 90.1, γ 94.6
Mn 1b 0.000 0.000 0.500
Mn 1d 0.500 0.000 0.000
V 2i 0.746 0.876 0.781
V 2i 0.100 0.264 0.728
V 1e 0.500 0.500 0.000
V 1h 0.500 0.500 0.500
Pd 1a 0.000 0.000 0.000
Pd 1g 0.000 0.500 0.500
Pd 1c 0.000 0.500 0.000
Pd 1f 0.500 0.000 0.500
F 2i 0.703 0.617 0.306
F 2i 0.895 0.920 0.372
F 2i 0.065 0.425 0.817
F 2i 0.939 0.361 0.663
F 2i 0.432 0.740 0.972
F 2i 0.236 0.929 0.463
F 2i 0.260 0.577 0.541
F 2i 0.072 0.757 0.047
F 2i 0.749 0.567 0.964
F 2i 0.067 0.239 0.472
F 2i 0.403 0.422 0.397
F 2i 0.558 0.597 0.107
F 2i 0.077 0.134 0.134
F 2i 0.279 0.050 0.955
F 2i 0.417 0.070 0.293
F 2i 0.898 0.780 0.706
F 2i 0.440 0.258 0.537
F 2i 0.381 0.999 0.128
F 2i 0.871 0.117 0.765
F 2i 0.788 0.890 0.217
F 2i 0.368 0.332 0.202
Mn has 6 F at 1.80–2.13 Å; V has 6 F at 1.69–2.00 Å; Pd has 4 or 6 F at 1.93–2.19 Å.
Volume 14.34 Å³/atom. Energy +3.0 meV/atom.
By those neighbours, no two Mn share an anion; the V polyhedra share corners with one another and form isolated groups; the Pd polyhedra share corners with one another and form isolated groups and chains. All the bonds between cations and anions together form a three-dimensional network.

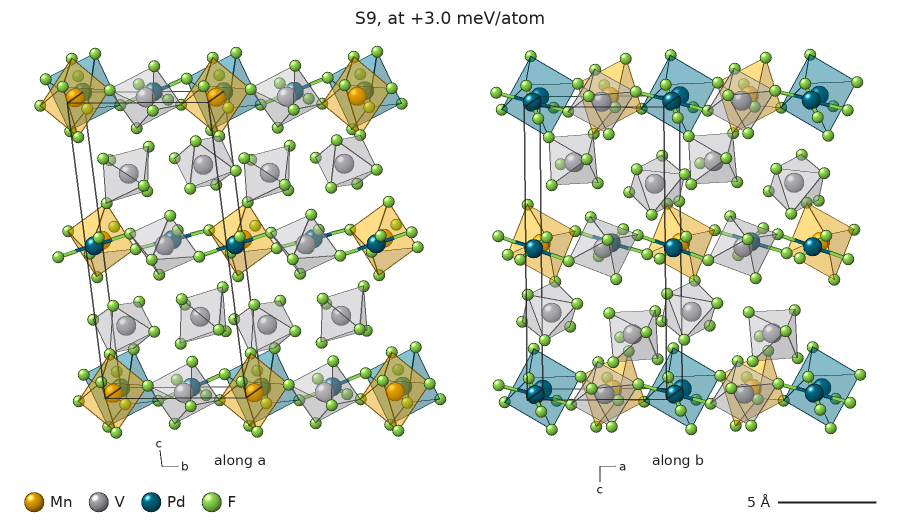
S9, at +3.0 meV/atom, seen along a (left) and along b (right), with its conventional cell outlined. Polyhedra are drawn round Mn, V and Pd where four to nine neighbours enclose it.

S10, with 54 atoms in the cell that was calculated:
P-1; a 7.166, b 7.215, c 15.033, α 94.9, β 90.7, γ 93.5
Mn 1d 0.500 0.000 0.000
Mn 1c 0.000 0.500 0.000
V 2i 0.013 0.289 0.222
V 2i 0.584 0.964 0.245
V 1e 0.500 0.500 0.000
V 1h 0.500 0.500 0.500
Pd 1b 0.000 0.000 0.500
Pd 1a 0.000 0.000 0.000
Pd 1f 0.500 0.000 0.500
Pd 1g 0.000 0.500 0.500
F 2i 0.571 0.213 0.734
F 2i 0.284 0.039 0.658
F 2i 0.465 0.996 0.137
F 2i 0.461 0.147 0.289
F 2i 0.944 0.730 0.043
F 2i 0.005 0.740 0.448
F 2i 0.422 0.746 0.532
F 2i 0.266 0.903 0.976
F 2i 0.417 0.244 0.005
F 2i 0.748 0.959 0.547
F 2i 0.425 0.433 0.602
F 2i 0.431 0.490 0.889
F 2i 0.932 0.899 0.862
F 2i 0.942 0.408 0.124
F 2i 0.071 0.536 0.708
F 2i 0.058 0.148 0.305
F 2i 0.750 0.553 0.548
F 2i 0.746 0.442 0.963
F 2i 0.765 0.179 0.215
F 2i 0.259 0.161 0.817
F 2i 0.767 0.610 0.781
Mn has 6 F at 1.80–2.08 Å; V has 6 F at 1.69–2.05 Å; Pd has 4 or 6 F at 1.96–2.18 Å.
Volume 14.31 Å³/atom. Energy +3.0 meV/atom.
By those neighbours, no two Mn share an anion; the V polyhedra share corners with one another and form isolated groups; the Pd polyhedra share corners with one another and form isolated groups and sheets. All the bonds between cations and anions together form sheets.

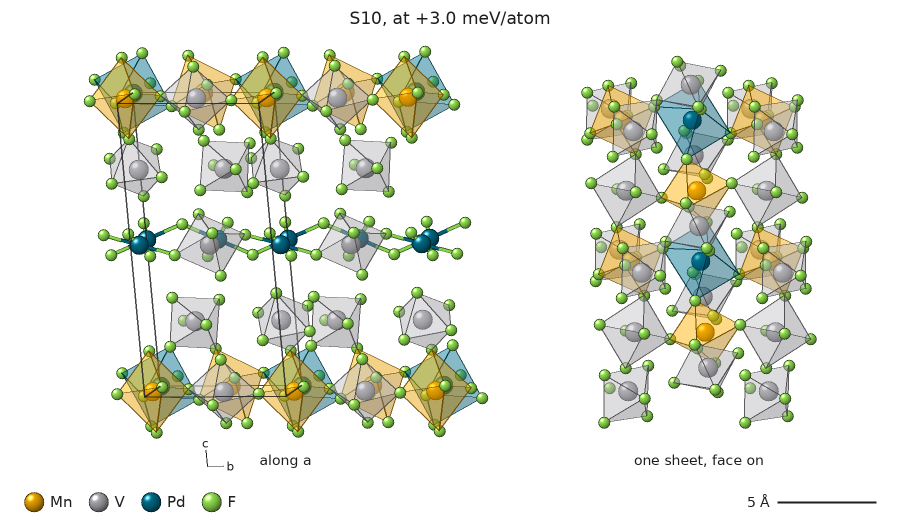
S10, at +3.0 meV/atom, seen along a (left) and as one sheet, face on (right), with its conventional cell outlined. Polyhedra are drawn round Mn, V and Pd where four to nine neighbours enclose it.

S11, with 54 atoms in the cell that was calculated:
P1; a 7.121, b 7.125, c 15.427, α 94.7, β 98.3, γ 91.4
Mn 0.050 0.033 0.497
Mn 0.965 0.484 0.006
V 0.804 0.083 0.262
V 0.190 0.919 0.735
V 0.136 0.674 0.239
V 0.842 0.289 0.769
V 0.463 0.483 0.001
V 0.549 0.531 0.497
Pd 0.962 0.984 0.003
Pd 0.048 0.531 0.498
Pd 0.548 0.030 0.496
Pd 0.461 0.984 0.000
F 0.647 0.402 0.793
F 0.739 0.187 0.669
F 0.966 0.576 0.138
F 0.015 0.529 0.298
F 0.980 0.380 0.879
F 0.948 0.474 0.727
F 0.300 0.516 0.216
F 0.273 0.788 0.328
F 0.227 0.058 0.045
F 0.280 0.084 0.460
F 0.044 0.282 0.545
F 0.890 0.247 0.031
F 0.037 0.720 0.979
F 0.053 0.783 0.453
F 0.817 0.978 0.530
F 0.697 0.912 0.957
F 0.712 0.539 0.973
F 0.481 0.782 0.532
F 0.220 0.429 0.034
F 0.616 0.280 0.461
F 0.506 0.459 0.597
F 0.364 0.549 0.900
F 0.569 0.414 0.101
F 0.593 0.600 0.397
F 0.177 0.900 0.844
F 0.631 0.959 0.305
F 0.192 0.969 0.616
F 0.014 0.167 0.233
F 0.286 0.477 0.451
F 0.452 0.736 0.051
F 0.810 0.584 0.544
F 0.473 0.230 0.950
F 0.929 0.841 0.261
F 0.807 0.088 0.822
F 0.192 0.842 0.171
F 0.081 0.167 0.748
F 0.403 0.048 0.755
F 0.957 0.844 0.700
F 0.710 0.015 0.154
F 0.926 0.122 0.378
F 0.285 0.706 0.715
F 0.698 0.292 0.269
Mn has 6 F at 1.84–2.08 Å; V has 6 F at 1.69–1.98 Å; Pd has 4 F at 1.95–1.99 Å.
Volume 14.29 Å³/atom. Energy +3.1 meV/atom.
By those neighbours, no two Mn share an anion; the V polyhedra share corners with one another and form isolated groups; the Pd polyhedra share corners with one another and form isolated groups and chains. All the bonds between cations and anions together form a three-dimensional network.

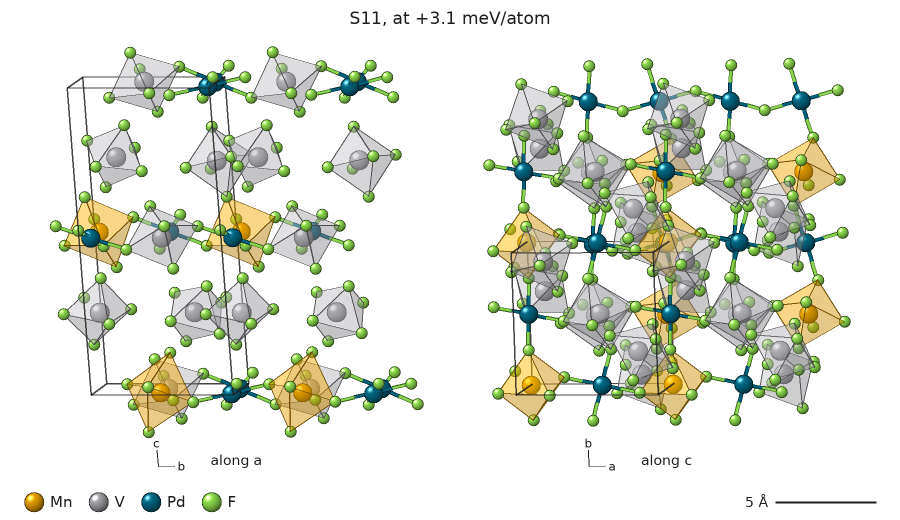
S11, at +3.1 meV/atom, seen along a (left) and along c (right), with its conventional cell outlined. Polyhedra are drawn round Mn and V.

S12, with 54 atoms in the cell that was calculated:
P-1; a 7.120, b 7.145, c 15.376, α 95.9, β 94.5, γ 91.6
Mn 1a 0.000 0.000 0.000
Mn 1b 0.000 0.000 0.500
V 2i 0.891 0.737 0.273
V 2i 0.252 0.112 0.232
V 1h 0.500 0.500 0.500
V 1e 0.500 0.500 0.000
Pd 1c 0.000 0.500 0.000
Pd 1g 0.000 0.500 0.500
Pd 1d 0.500 0.000 0.000
Pd 1f 0.500 0.000 0.500
F 2i 0.638 0.684 0.786
F 2i 0.738 0.468 0.950
F 2i 0.067 0.214 0.282
F 2i 0.100 0.113 0.126
F 2i 0.233 0.920 0.469
F 2i 0.235 0.915 0.972
F 2i 0.954 0.767 0.040
F 2i 0.935 0.764 0.531
F 2i 0.737 0.422 0.459
F 2i 0.431 0.244 0.962
F 2i 0.401 0.565 0.902
F 2i 0.610 0.564 0.603
F 2i 0.951 0.372 0.657
F 2i 0.777 0.896 0.213
F 2i 0.610 0.036 0.832
F 2i 0.437 0.259 0.535
F 2i 0.118 0.875 0.247
F 2i 0.614 0.920 0.674
F 2i 0.116 0.082 0.629
F 2i 0.068 0.421 0.815
F 2i 0.306 0.376 0.701
Mn has 6 F at 1.85–2.11 Å; V has 6 F at 1.69–1.96 Å; Pd has 4 F at 1.95–1.99 Å.
Volume 14.35 Å³/atom. Energy +3.1 meV/atom.
By those neighbours, no two Mn share an anion; the V polyhedra share corners with one another and form isolated groups; no two Pd share an anion. All the bonds between cations and anions together form a three-dimensional network.

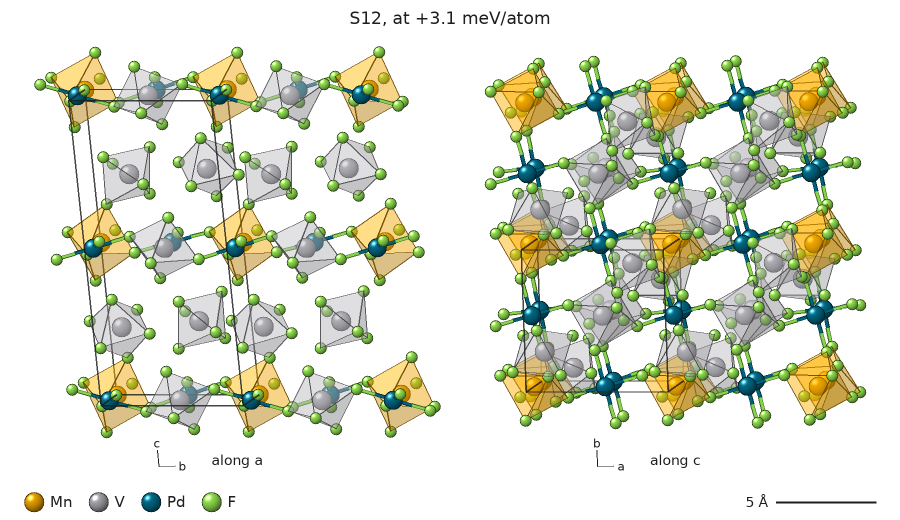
S12, at +3.1 meV/atom, seen along a (left) and along c (right), with its conventional cell outlined. Polyhedra are drawn round Mn and V.

S13, with 54 atoms in the cell that was calculated:
P-1; a 7.045, b 7.127, c 16.324, α 80.5, β 77.8, γ 84.2
Mn 1a 0.000 0.000 0.000
Mn 1g 0.000 0.500 0.500
V 2i 0.685 0.045 0.227
V 2i 0.958 0.566 0.275
V 1e 0.500 0.500 0.000
V 1b 0.000 0.000 0.500
Pd 1h 0.500 0.500 0.500
Pd 1f 0.500 0.000 0.500
Pd 1c 0.000 0.500 0.000
Pd 1d 0.500 0.000 0.000
F 2i 0.870 0.616 0.712
F 2i 0.054 0.730 0.528
F 2i 0.924 0.516 0.180
F 2i 0.758 0.442 0.332
F 2i 0.217 0.054 0.038
F 2i 0.737 0.554 0.539
F 2i 0.458 0.769 0.457
F 2i 0.941 0.258 0.971
F 2i 0.721 0.560 0.039
F 2i 0.219 0.042 0.544
F 2i 0.856 0.002 0.599
F 2i 0.644 0.477 0.902
F 2i 0.102 0.912 0.745
F 2i 0.509 0.946 0.191
F 2i 0.029 0.367 0.619
F 2i 0.452 0.765 0.962
F 2i 0.758 0.778 0.268
F 2i 0.884 0.260 0.769
F 2i 0.156 0.996 0.878
F 2i 0.457 0.939 0.675
F 2i 0.368 0.725 0.813
Mn has 6 F at 1.85–2.06 Å; V has 6 F at 1.70–1.97 Å; Pd has 4 F at 1.95–2.00 Å.
Volume 14.60 Å³/atom. Energy +3.2 meV/atom.
By those neighbours, no two Mn share an anion; the V polyhedra share corners with one another and form isolated groups; the Pd polyhedra share corners with one another and form isolated groups and chains. All the bonds between cations and anions together form a three-dimensional network.

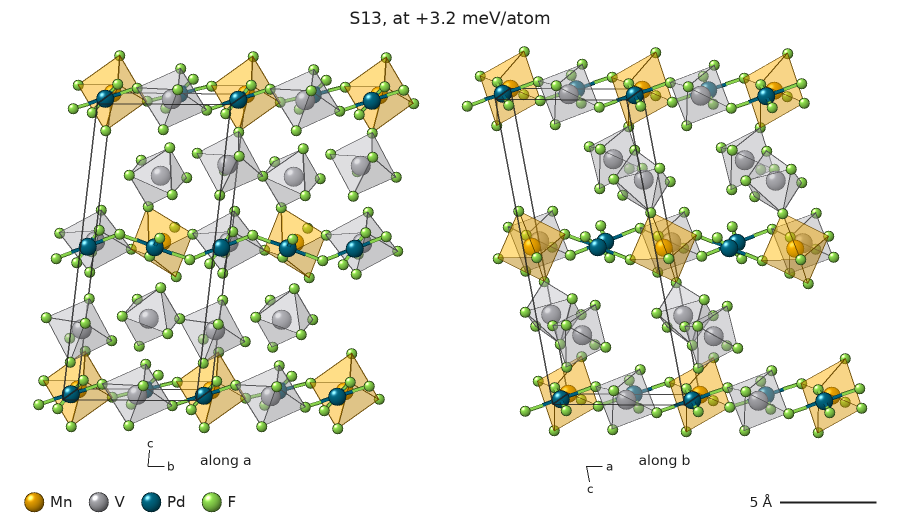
S13, at +3.2 meV/atom, seen along a (left) and along b (right), with its conventional cell outlined. Polyhedra are drawn round Mn and V.

S14, with 54 atoms in the cell that was calculated:
P1; a 7.067, b 7.147, c 15.850, α 80.0, β 81.6, γ 88.3
Mn 0.998 0.510 0.499
Mn 0.499 0.011 0.999
V 0.896 0.555 0.265
V 0.101 0.465 0.732
V 0.269 0.924 0.230
V 0.728 0.097 0.768
V 0.499 0.511 0.999
V 0.498 0.010 0.499
Pd 0.999 0.011 0.999
Pd 0.498 0.510 0.499
Pd 0.998 0.010 0.499
Pd 0.999 0.511 0.999
F 0.617 0.883 0.788
F 0.826 0.082 0.664
F 0.062 0.996 0.188
F 0.463 0.789 0.260
F 0.638 0.139 0.882
F 0.534 0.232 0.739
F 0.380 0.137 0.210
F 0.169 0.940 0.334
F 0.034 0.242 0.045
F 0.938 0.763 0.471
F 0.742 0.462 0.545
F 0.722 0.013 0.047
F 0.276 0.009 0.951
F 0.254 0.559 0.452
F 0.058 0.257 0.527
F 0.964 0.780 0.953
F 0.566 0.774 0.968
F 0.242 0.916 0.535
F 0.432 0.248 0.030
F 0.754 0.105 0.462
F 0.559 0.903 0.598
F 0.443 0.514 0.896
F 0.555 0.507 0.102
F 0.437 0.118 0.400
F 0.122 0.366 0.837
F 0.026 0.361 0.237
F 0.050 0.559 0.618
F 0.823 0.759 0.306
F 0.559 0.779 0.455
F 0.240 0.576 0.037
F 0.437 0.241 0.543
F 0.758 0.447 0.961
F 0.151 0.670 0.247
F 0.935 0.024 0.810
F 0.361 0.882 0.116
F 0.846 0.351 0.750
F 0.972 0.660 0.760
F 0.174 0.262 0.692
F 0.876 0.655 0.160
F 0.947 0.462 0.379
F 0.318 0.574 0.709
F 0.680 0.446 0.289
Mn has 6 F at 1.84–2.07 Å; V has 6 F at 1.70–1.98 Å; Pd has 4 F at 1.96–1.99 Å.
Volume 14.44 Å³/atom. Energy +3.3 meV/atom.
By those neighbours, no two Mn share an anion; the V polyhedra share corners with one another and form isolated groups; the Pd polyhedra share corners with one another and form isolated groups and chains. All the bonds between cations and anions together form a three-dimensional network.

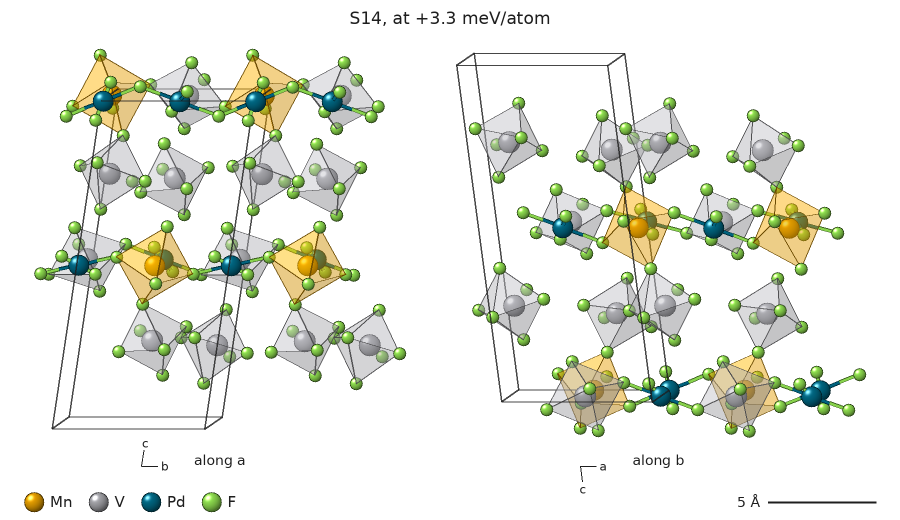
S14, at +3.3 meV/atom, seen along a (left) and along b (right), with its conventional cell outlined. Polyhedra are drawn round Mn and V.

S15, with 54 atoms in the cell that was calculated:
P-1; a 7.140, b 7.153, c 15.158, α 95.4, β 91.9, γ 92.2
Mn 1b 0.000 0.000 0.500
Mn 1a 0.000 0.000 0.000
V 2i 0.892 0.746 0.766
V 2i 0.264 0.110 0.721
V 1e 0.500 0.500 0.000
V 1h 0.500 0.500 0.500
Pd 1g 0.000 0.500 0.500
Pd 1c 0.000 0.500 0.000
Pd 1f 0.500 0.000 0.500
Pd 1d 0.500 0.000 0.000
F 2i 0.628 0.682 0.295
F 2i 0.421 0.720 0.454
F 2i 0.109 0.207 0.794
F 2i 0.089 0.124 0.631
F 2i 0.240 0.043 0.959
F 2i 0.226 0.061 0.458
F 2i 0.082 0.768 0.528
F 2i 0.079 0.766 0.027
F 2i 0.752 0.566 0.041
F 2i 0.747 0.564 0.463
F 2i 0.452 0.374 0.398
F 2i 0.421 0.604 0.099
F 2i 0.961 0.393 0.177
F 2i 0.799 0.936 0.722
F 2i 0.608 0.019 0.365
F 2i 0.521 0.264 0.051
F 2i 0.135 0.872 0.737
F 2i 0.576 0.951 0.201
F 2i 0.097 0.100 0.126
F 2i 0.088 0.391 0.332
F 2i 0.314 0.355 0.209
Mn has 6 F at 1.81–2.16 Å; V has 6 F at 1.69–2.00 Å; Pd has 4 or 6 F at 1.95–2.22 Å.
Volume 14.25 Å³/atom. Energy +3.4 meV/atom.
By those neighbours, no two Mn share an anion; the V polyhedra share corners with one another and form isolated groups; no two Pd share an anion. All the bonds between cations and anions together form a three-dimensional network.

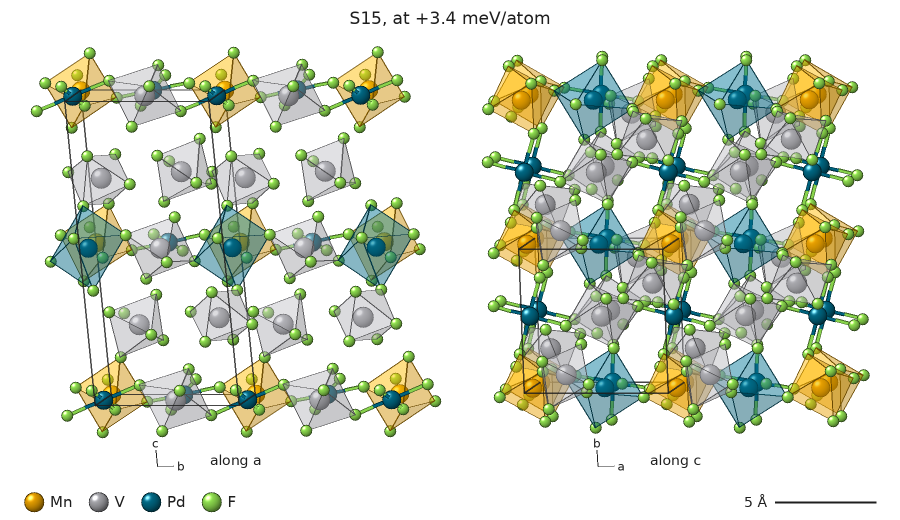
S15, at +3.4 meV/atom, seen along a (left) and along c (right), with its conventional cell outlined. Polyhedra are drawn round Mn, V and Pd where four to nine neighbours enclose it.

S16, with 54 atoms in the cell that was calculated:
P1; a 7.105, b 7.109, c 16.023, α 99.6, β 102.3, γ 91.3
Mn 0.998 0.023 0.503
Mn 0.007 0.469 0.000
V 0.819 0.090 0.267
V 0.212 0.936 0.736
V 0.164 0.715 0.233
V 0.809 0.264 0.769
V 0.508 0.471 0.002
V 0.496 0.522 0.501
Pd 0.008 0.969 0.001
Pd 0.996 0.523 0.502
Pd 0.497 0.022 0.501
Pd 0.508 0.970 0.002
F 0.684 0.459 0.794
F 0.645 0.170 0.675
F 0.009 0.605 0.124
F 0.065 0.534 0.272
F 0.999 0.337 0.873
F 0.962 0.374 0.720
F 0.357 0.599 0.209
F 0.282 0.835 0.333
F 0.281 0.046 0.047
F 0.223 0.074 0.468
F 0.992 0.282 0.547
F 0.814 0.086 0.159
F 0.072 0.726 0.690
F 0.001 0.765 0.457
F 0.773 0.975 0.538
F 0.735 0.893 0.955
F 0.746 0.514 0.969
F 0.764 0.588 0.546
F 0.267 0.426 0.034
F 0.226 0.457 0.456
F 0.471 0.471 0.600
F 0.387 0.523 0.904
F 0.628 0.422 0.101
F 0.520 0.571 0.402
F 0.964 0.042 0.744
F 0.603 0.957 0.247
F 0.425 0.842 0.725
F 0.058 0.171 0.302
F 0.432 0.780 0.535
F 0.513 0.735 0.053
F 0.561 0.264 0.467
F 0.502 0.207 0.952
F 0.927 0.838 0.254
F 0.716 0.117 0.829
F 0.190 0.908 0.182
F 0.228 0.899 0.841
F 0.942 0.240 0.028
F 0.303 0.170 0.766
F 0.073 0.699 0.971
F 0.836 0.063 0.384
F 0.160 0.987 0.622
F 0.726 0.307 0.286
Mn has 6 F at 1.84–2.07 Å; V has 6 F at 1.69–1.98 Å; Pd has 4 F at 1.95–1.99 Å.
Volume 14.41 Å³/atom. Energy +3.4 meV/atom.
By those neighbours, no two Mn share an anion; the V polyhedra share corners with one another and form isolated groups; the Pd polyhedra share corners with one another and form isolated groups and chains. All the bonds between cations and anions together form a three-dimensional network.

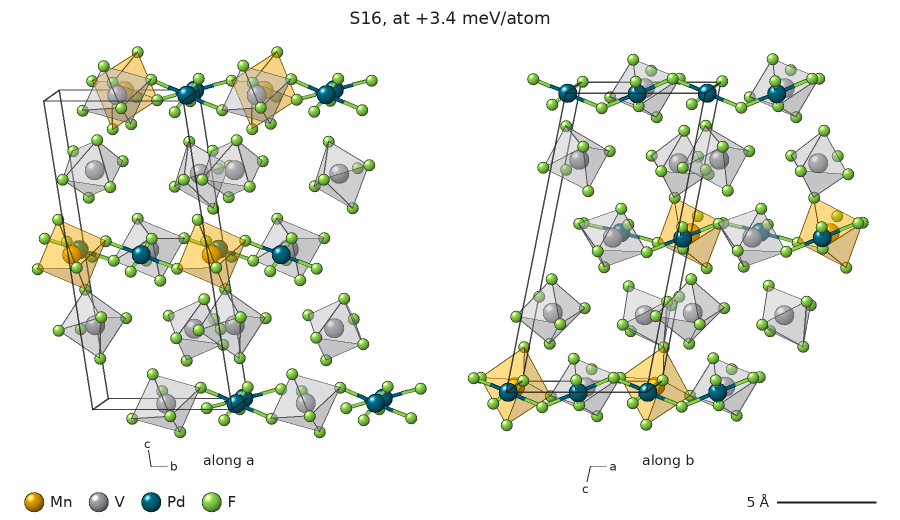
S16, at +3.4 meV/atom, seen along a (left) and along b (right), with its conventional cell outlined. Polyhedra are drawn round Mn and V.

S17, with 54 atoms in the cell that was calculated:
P1; a 7.133, b 7.140, c 15.064, α 93.5, β 92.3, γ 91.2
Mn 0.001 0.000 0.500
Mn 0.500 0.998 0.000
V 0.928 0.206 0.737
V 0.074 0.792 0.262
V 0.335 0.872 0.763
V 0.665 0.125 0.236
V 0.500 0.498 0.000
V 0.501 0.500 0.500
Pd 0.000 0.998 0.000
Pd 0.501 0.000 0.500
Pd 0.001 0.500 0.500
Pd 0.000 0.498 0.000
F 0.509 0.293 0.213
F 0.768 0.247 0.327
F 0.421 0.021 0.866
F 0.485 0.004 0.703
F 0.580 0.976 0.134
F 0.516 0.994 0.297
F 0.491 0.704 0.787
F 0.233 0.752 0.672
F 0.929 0.742 0.958
F 0.957 0.763 0.539
F 0.756 0.998 0.453
F 0.739 0.076 0.974
F 0.262 0.920 0.026
F 0.247 0.002 0.546
F 0.046 0.238 0.460
F 0.072 0.255 0.042
F 0.441 0.246 0.028
F 0.253 0.568 0.462
F 0.560 0.750 0.971
F 0.750 0.432 0.538
F 0.583 0.564 0.399
F 0.424 0.581 0.102
F 0.577 0.416 0.898
F 0.419 0.436 0.600
F 0.160 0.006 0.232
F 0.056 0.387 0.695
F 0.946 0.612 0.306
F 0.841 0.991 0.766
F 0.544 0.754 0.548
F 0.253 0.521 0.950
F 0.459 0.247 0.451
F 0.748 0.475 0.050
F 0.170 0.083 0.739
F 0.842 0.194 0.169
F 0.158 0.804 0.830
F 0.832 0.916 0.260
F 0.019 0.716 0.153
F 0.101 0.894 0.380
F 0.981 0.279 0.847
F 0.903 0.107 0.619
F 0.283 0.685 0.270
F 0.719 0.312 0.729
Mn has 6 F at 1.85–2.09 Å; V has 6 F at 1.69–1.97 Å; Pd has 4 F at 1.95–1.99 Å.
Volume 14.17 Å³/atom. Energy +3.5 meV/atom.

S18, with 54 atoms in the cell that was calculated:
P-1; a 7.142, b 7.189, c 15.326, α 95.3, β 94.9, γ 92.1
Mn 1b 0.000 0.000 0.500
Mn 1a 0.000 0.000 0.000
V 2i 0.264 0.045 0.230
V 2i 0.892 0.710 0.282
V 1e 0.500 0.500 0.000
V 1h 0.500 0.500 0.500
Pd 1f 0.500 0.000 0.500
Pd 1d 0.500 0.000 0.000
Pd 1g 0.000 0.500 0.500
Pd 1c 0.000 0.500 0.000
F 2i 0.319 0.396 0.707
F 2i 0.279 0.584 0.546
F 2i 0.807 0.869 0.215
F 2i 0.872 0.888 0.375
F 2i 0.761 0.929 0.029
F 2i 0.947 0.780 0.544
F 2i 0.233 0.917 0.470
F 2i 0.045 0.753 0.964
F 2i 0.566 0.263 0.038
F 2i 0.432 0.257 0.533
F 2i 0.624 0.553 0.602
F 2i 0.395 0.395 0.901
F 2i 0.589 0.121 0.812
F 2i 0.073 0.165 0.263
F 2i 0.986 0.418 0.635
F 2i 0.738 0.511 0.951
F 2i 0.140 0.833 0.277
F 2i 0.043 0.446 0.800
F 2i 0.891 0.036 0.875
F 2i 0.602 0.916 0.672
F 2i 0.642 0.775 0.819
Mn has 6 F at 1.82–2.12 Å; V has 6 F at 1.69–1.97 Å; Pd has 4 or 6 F at 1.95–2.21 Å.
Volume 14.44 Å³/atom. Energy +3.6 meV/atom.

S19, with 54 atoms in the cell that was calculated:
P-1; a 7.097, b 7.164, c 15.594, α 101.7, β 97.4, γ 90.7
Mn 1a 0.000 0.000 0.000
Mn 1e 0.500 0.500 0.000
V 2i 0.899 0.720 0.768
V 2i 0.254 0.331 0.757
V 1f 0.500 0.000 0.500
V 1d 0.500 0.000 0.000
Pd 1c 0.000 0.500 0.000
Pd 1g 0.000 0.500 0.500
Pd 1b 0.000 0.000 0.500
Pd 1h 0.500 0.500 0.500
F 2i 0.575 0.825 0.268
F 2i 0.646 0.613 0.122
F 2i 0.131 0.307 0.653
F 2i 0.101 0.173 0.787
F 2i 0.266 0.569 0.551
F 2i 0.271 0.577 0.038
F 2i 0.933 0.771 0.029
F 2i 0.798 0.569 0.673
F 2i 0.733 0.028 0.454
F 2i 0.604 0.995 0.106
F 2i 0.257 0.961 0.036
F 2i 0.376 0.040 0.403
F 2i 0.909 0.218 0.279
F 2i 0.754 0.631 0.833
F 2i 0.474 0.269 0.036
F 2i 0.509 0.268 0.550
F 2i 0.060 0.514 0.797
F 2i 0.619 0.467 0.250
F 2i 0.930 0.766 0.538
F 2i 0.971 0.144 0.123
F 2i 0.231 0.088 0.243
Mn has 6 F at 1.85–2.05 Å; V has 6 F at 1.69–1.99 Å; Pd has 4 F at 1.96–1.98 Å.
Volume 14.25 Å³/atom. Energy +3.6 meV/atom.

S20, with 54 atoms in the cell that was calculated:
P1; a 7.095, b 7.168, c 15.614, α 101.0, β 98.3, γ 90.5
Mn 0.007 0.996 0.000
Mn 0.506 0.496 0.001
V 0.900 0.722 0.768
V 0.109 0.274 0.235
V 0.255 0.333 0.758
V 0.752 0.663 0.245
V 0.488 0.007 0.500
V 0.507 0.996 0.999
Pd 0.006 0.496 0.000
Pd 0.989 0.508 0.502
Pd 0.988 0.007 0.501
Pd 0.488 0.507 0.501
F 0.638 0.869 0.260
F 0.646 0.599 0.125
F 0.127 0.310 0.654
F 0.103 0.176 0.788
F 0.872 0.694 0.351
F 0.947 0.742 0.205
F 0.423 0.175 0.732
F 0.361 0.387 0.878
F 0.257 0.577 0.552
F 0.277 0.574 0.036
F 0.939 0.766 0.027
F 0.796 0.571 0.673
F 0.186 0.428 0.332
F 0.074 0.226 0.972
F 0.734 0.419 0.964
F 0.721 0.439 0.450
F 0.719 0.036 0.454
F 0.620 0.990 0.104
F 0.257 0.978 0.546
F 0.404 0.002 0.893
F 0.267 0.953 0.034
F 0.361 0.047 0.402
F 0.615 0.966 0.597
F 0.750 0.039 0.964
F 0.976 0.129 0.281
F 0.759 0.632 0.834
F 0.185 0.426 0.171
F 0.089 0.785 0.721
F 0.475 0.263 0.036
F 0.496 0.273 0.550
F 0.536 0.729 0.965
F 0.479 0.741 0.450
F 0.064 0.517 0.798
F 0.568 0.524 0.264
F 0.382 0.533 0.749
F 0.874 0.414 0.223
F 0.919 0.773 0.539
F 0.993 0.129 0.125
F 0.058 0.243 0.465
F 0.033 0.858 0.876
F 0.304 0.139 0.233
F 0.767 0.913 0.757
Mn has 6 F at 1.85–2.04 Å; V has 6 F at 1.69–1.99 Å; Pd has 4 F at 1.96–1.98 Å.
Volume 14.28 Å³/atom. Energy +3.6 meV/atom.

S144, with 54 atoms in the cell that was calculated:
P-1; a 7.096, b 7.123, c 16.404, α 101.7, β 96.1, γ 90.0
Mn 1f 0.500 0.000 0.500
Mn 1d 0.500 0.000 0.000
V 2i 0.251 0.822 0.278
V 2i 0.633 0.132 0.228
V 1e 0.500 0.500 0.000
V 1g 0.000 0.500 0.500
Pd 1a 0.000 0.000 0.000
Pd 1b 0.000 0.000 0.500
Pd 1h 0.500 0.500 0.500
Pd 1c 0.000 0.500 0.000
F 2i 0.240 0.690 0.797
F 2i 0.379 0.763 0.670
F 2i 0.627 0.985 0.116
F 2i 0.824 0.993 0.248
F 2i 0.271 0.036 0.043
F 2i 0.433 0.226 0.466
F 2i 0.269 0.000 0.545
F 2i 0.964 0.271 0.047
F 2i 0.441 0.736 0.967
F 2i 0.965 0.767 0.543
F 2i 0.117 0.476 0.595
F 2i 0.565 0.406 0.902
F 2i 0.790 0.936 0.692
F 2i 0.356 0.601 0.260
F 2i 0.762 0.438 0.536
F 2i 0.246 0.405 0.964
F 2i 0.489 0.911 0.247
F 2i 0.587 0.791 0.805
F 2i 0.847 0.195 0.824
F 2i 0.619 0.151 0.613
F 2i 0.946 0.254 0.686
Mn has 6 F at 1.84–2.05 Å; V has 6 F at 1.70–1.97 Å; Pd has 4 F at 1.96–1.97 Å.
Volume 14.95 Å³/atom. Energy +7.4 meV/atom.
By those neighbours, no two Mn share an anion; the V polyhedra share corners with one another and form isolated groups; the Pd polyhedra share corners with one another and form isolated groups and chains. All the bonds between cations and anions together form a three-dimensional network.

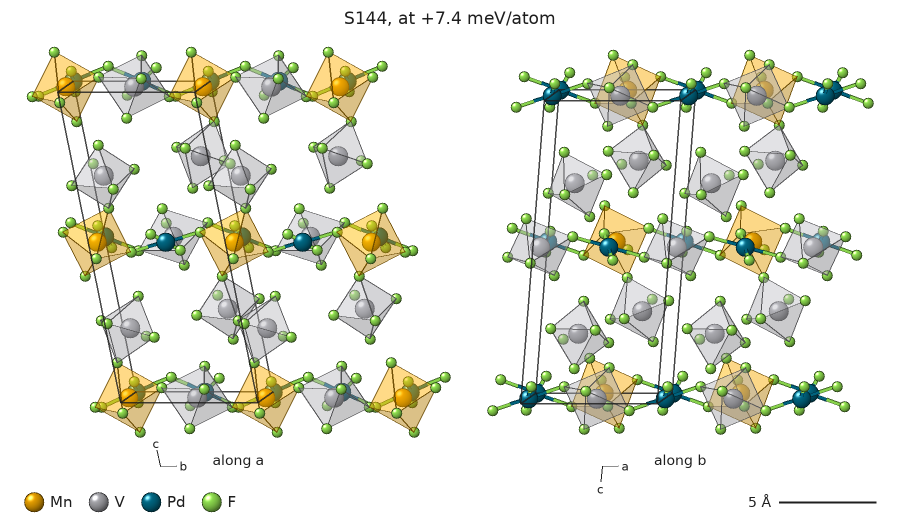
S144, at +7.4 meV/atom, seen along a (left) and along b (right), with its conventional cell outlined. Polyhedra are drawn round Mn and V.

S165, with 27 atoms in the cell that was calculated:
P1; a 4.895, b 5.276, c 14.429, α 98.1, β 92.7, γ 90.9
Mn 0.775 0.602 0.527
V 0.260 0.101 0.519
V 0.563 0.408 0.752
V 0.454 0.410 0.218
Pd 0.401 0.933 0.007
Pd 0.907 0.437 0.008
F 0.071 0.106 0.965
F 0.737 0.768 0.046
F 0.185 0.206 0.168
F 0.764 0.567 0.216
F 0.442 0.216 0.826
F 0.714 0.639 0.833
F 0.865 0.608 0.413
F 0.129 0.078 0.408
F 0.681 0.596 0.652
F 0.414 0.159 0.647
F 0.268 0.573 0.739
F 0.626 0.138 0.238
F 0.580 0.265 0.490
F 0.971 0.938 0.568
F 0.859 0.239 0.732
F 0.306 0.642 0.157
F 0.346 0.511 0.326
F 0.105 0.417 0.555
F 0.437 0.791 0.506
F 0.217 0.604 0.955
F 0.590 0.266 0.061
Mn has 6 F at 1.72–2.00 Å; V has 5 or 6 F at 1.68–1.96 Å, not counting any longer bonds; Pd has 4 F at 1.96–2.01 Å.
Volume 13.64 Å³/atom. Energy +7.9 meV/atom.
By those neighbours, no two Mn share an anion; the V polyhedra share corners with one another and form isolated groups; the Pd polyhedra share corners with one another and form sheets. All the bonds between cations and anions together form isolated groups and sheets.

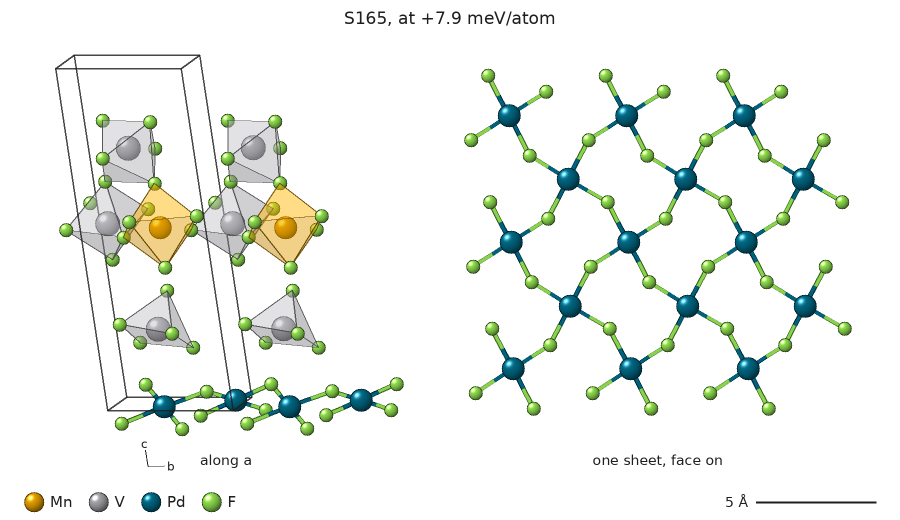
S165, at +7.9 meV/atom, seen along a (left) and as one sheet, face on (right), with its conventional cell outlined. Polyhedra are drawn round Mn and V.

S220, with 27 atoms in the cell that was calculated:
P1; a 4.899, b 5.257, c 14.692, α 94.5, β 96.0, γ 90.2
Mn 0.768 0.603 0.527
V 0.252 0.102 0.519
V 0.567 0.426 0.747
V 0.452 0.413 0.232
Pd 0.439 0.914 0.996
Pd 0.941 0.415 0.997
F 0.100 0.091 0.953
F 0.778 0.739 0.039
F 0.238 0.197 0.164
F 0.782 0.492 0.217
F 0.447 0.228 0.820
F 0.714 0.652 0.826
F 0.852 0.568 0.415
F 0.109 0.039 0.410
F 0.682 0.629 0.650
F 0.419 0.189 0.643
F 0.264 0.587 0.725
F 0.569 0.161 0.294
F 0.571 0.920 0.502
F 0.959 0.292 0.557
F 0.862 0.256 0.735
F 0.335 0.642 0.157
F 0.317 0.570 0.320
F 0.420 0.402 0.493
F 0.105 0.821 0.566
F 0.248 0.592 0.950
F 0.631 0.237 0.043
Mn has 6 F at 1.73–2.01 Å; V has 5 or 6 F at 1.68–1.97 Å, not counting any longer bonds; Pd has 4 F at 1.96–1.98 Å.
Volume 13.89 Å³/atom. Energy +9.7 meV/atom.
By those neighbours, no two Mn share an anion; the V polyhedra share corners with one another and form isolated groups; the Pd polyhedra share corners with one another and form sheets. All the bonds between cations and anions together form isolated groups and sheets.

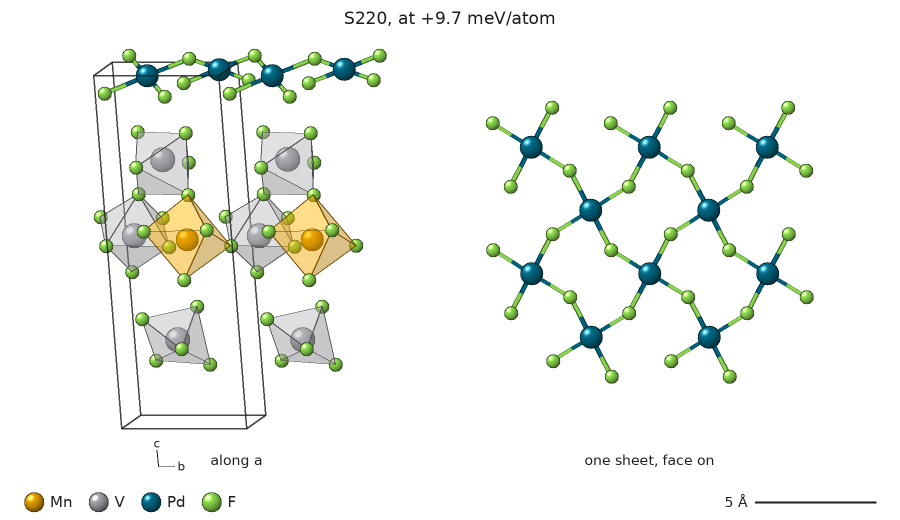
S220, at +9.7 meV/atom, seen along a (left) and as one sheet, face on (right), with its conventional cell outlined. Polyhedra are drawn round Mn and V.

S272, with 27 atoms in the cell that was calculated:
P1; a 4.912, b 5.255, c 14.997, α 80.4, β 85.2, γ 89.5
Mn 0.755 0.977 0.473
V 0.240 0.471 0.481
V 0.566 0.362 0.255
V 0.457 0.717 0.764
Pd 0.434 0.057 0.008
Pd 0.936 0.557 0.008
F 0.098 0.852 0.051
F 0.768 0.265 0.965
F 0.276 0.501 0.845
F 0.785 0.793 0.777
F 0.454 0.618 0.183
F 0.724 0.200 0.176
F 0.834 0.879 0.583
F 0.098 0.398 0.588
F 0.673 0.088 0.352
F 0.406 0.522 0.357
F 0.270 0.184 0.267
F 0.334 0.965 0.821
F 0.416 0.772 0.493
F 0.089 0.185 0.444
F 0.860 0.514 0.275
F 0.305 0.858 0.671
F 0.564 0.461 0.710
F 0.557 0.284 0.508
F 0.957 0.675 0.434
F 0.248 0.349 0.053
F 0.621 0.762 0.965
Mn has 6 F at 1.73–2.01 Å; V has 5 or 6 F at 1.68–1.96 Å, not counting any longer bonds; Pd has 4 F at 1.96–1.98 Å.
Volume 14.09 Å³/atom. Energy +11.7 meV/atom.
By those neighbours, no two Mn share an anion; the V polyhedra share corners with one another and form isolated groups; the Pd polyhedra share corners with one another and form sheets. All the bonds between cations and anions together form isolated groups and sheets.

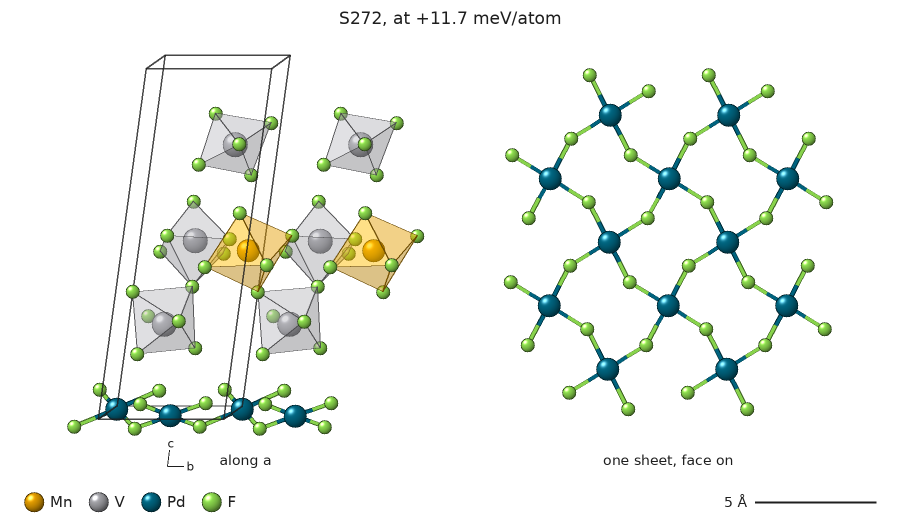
S272, at +11.7 meV/atom, seen along a (left) and as one sheet, face on (right), with its conventional cell outlined. Polyhedra are drawn round Mn and V.

The lowest state's formation energy from the elements is -2.324 eV per atom. It lies at +18.3 meV/atom against the lowest mixture of the competing phases that were tried. At 0 K in this potential, MnV3Pd2F21 is unstable against decomposition into VF5, MnF3, MnPdF6 and VPdF6. In this potential, at 100, 200 and 300 K MnV3Pd2F21 is unstable, and would split into MnF3, PdF3, VF5 and VPdF6; at 450 K it is unstable, and would split into MnF3, PdF2, VPdF6 and VF5 gas; at 600 K it is unstable, and would split into MnF3, MnVF6, PdF2 and VF5 gas; at 750 and 900 K it is unstable, and would split into Mn2F5, PdF2, VF4 gas and VF5 gas.
